# Band edges against the vacuum: FeCuNiO3, polymorph F1

The nominal charges in FeCuNiO3 are Fe +2, Cu +2, Ni +2 and O -2.

## Set-up

The slabs are cut from F1-4, the ordering of polymorph F1 that stands for the most weight at 300 K, 65%. All the spins start parallel. No other order or filling of the orbitals was tried in the slabs. U is 2.8 eV on Fe and 2.4 eV on Ni, as calculated for this crystal. The crystal's cell and atoms were relaxed without U, and are kept. The slabs are those of the surface energies, with the same indices.

A crystal's levels have no zero of their own, so a slab ties them to the vacuum. A thin slab's own levels are moved by its faces and by confinement, so the crystal's edges are carried into it instead, by the potential at the cores of the atoms in its middle. The ionisation energy runs from the valence top to the vacuum, and the electron affinity from the conduction bottom. Both depend on the face, through its dipole.

## The crystal

In r²SCAN+rVV10+U on a 3×4×1 mesh, VASP printed the potential at each atom's core, and the levels at the k-points of the two edges:

```
 average (electrostatic) potential at core
       1-118.7654       2-118.2994       3-118.6815       4-118.4292       5-118.4283
       6-118.4591       7-118.7286       8-118.6802       9-118.2975      10-118.7287
      11-118.4598      12-118.4281      13-118.4676      14-118.6940      15-118.6954
      16-118.4658      17-118.4512      18-118.4484      19-118.4317      20-118.2788
      21-118.2767      22-118.7659      23-118.4326      24-118.4368      25 -93.0576
      26 -93.0418      27 -92.6744      28 -93.0426      29 -92.6740      30 -93.0573
      31 -92.6709      32 -92.6746      33 -88.2674      34 -87.7541      35 -88.2670
      36 -87.7891      37 -88.1108      38 -87.7547      39 -87.7882      40 -88.4204
      41 -58.0548      42 -58.1126      43 -58.1127      44 -58.0548      45 -58.1116
      46 -58.1113      47 -58.0535      48 -58.0543

 spin component 1
 k-point     1 :       0.0000    0.0000    0.0000
  band No.  band energies     occupation 
    278       5.8408      1.00000
    279       5.8554      1.00000
    280       5.8821      1.00000
    281       7.8692      0.00000
    282       9.1016      0.00000
    283       9.1409      0.00000

 spin component 2
 k-point     1 :       0.0000    0.0000    0.0000
  band No.  band energies     occupation 
    222       5.7915      1.00000
    223       5.8200      1.00000
    224       5.8423      1.00000
    225       6.6508      0.00000
    226       6.6604      0.00000
    227       6.7998      0.00000
```

The highest filled level is 5.882 eV and the lowest empty one 6.651, on the crystal's own zero. The gap on this mesh is 0.769 eV.

## The (201) face

The slab has 96 atoms in 2 repeats of the crystal, and as cut is 9.3 Å thick. No thicker one was run in DFT.

This is VASP's electrostatic energy of an electron, averaged over planes, on the slab's own zero. Each pair is a height above the slab's middle in Å and the energy in eV.

```
−11.20 4.286; −10.70 4.286; −10.20 4.286; −9.70 4.286; −9.20 4.286; −8.70 4.286; −8.20 4.286; −7.70 4.286; −7.20 4.285; −6.70 4.279; −6.20 4.249; −5.70 4.103; −5.20 3.372; −4.70 −0.134; −4.20 −5.223; −3.70 −9.269; −3.20 −8.376; −2.70 −3.650; −2.20 −3.284; −1.70 −7.199; −1.20 −9.046; −0.70 −7.285; −0.20 −3.625; 0.30 −3.809; 0.80 −8.193; 1.30 −9.022; 1.80 −6.148; 2.30 −3.209; 2.80 −4.297; 3.30 −9.057; 3.80 −8.871; 4.30 −3.950; 4.80 0.832; 5.30 3.634; 5.80 4.157; 6.30 4.262; 6.80 4.284; 7.30 4.289; 7.80 4.290; 8.30 4.290; 8.80 4.291; 9.30 4.291; 9.80 4.291; 10.30 4.291; 10.80 4.291; 11.30 4.291
```

The vacuum level, read 1.5 Å from the cell's edge, is 4.286 eV below the slab and 4.291 above it. It changes by 0.000 eV over the next 0.7 Å inward.

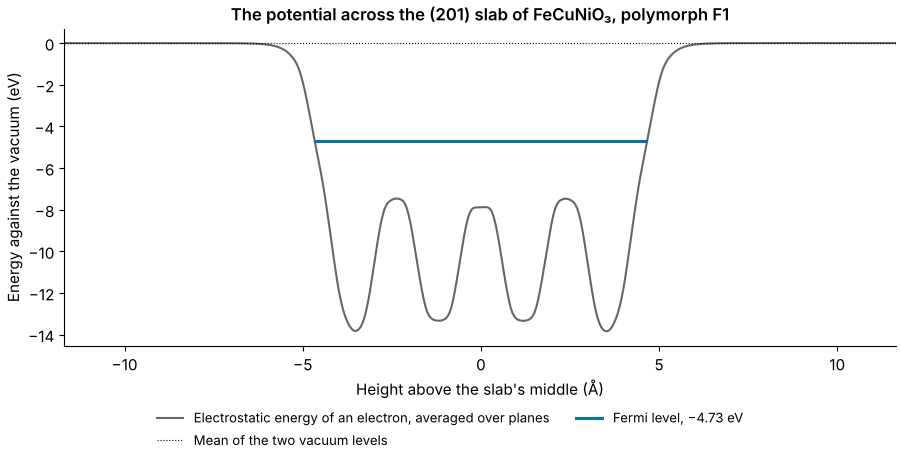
The potential across the (201) slab in r²SCAN+rVV10+U, with its Fermi level.

```
 E-fermi :  -0.4374     XC(G=0):  -5.7267     alpha+bet : -4.6357
```

The slab's Fermi level is −0.437 eV, so its work function is 4.72 and 4.73 eV below and above. The crystal has a gap and this slab has none, so the face's own states hold the Fermi level, and it gives no band edges.

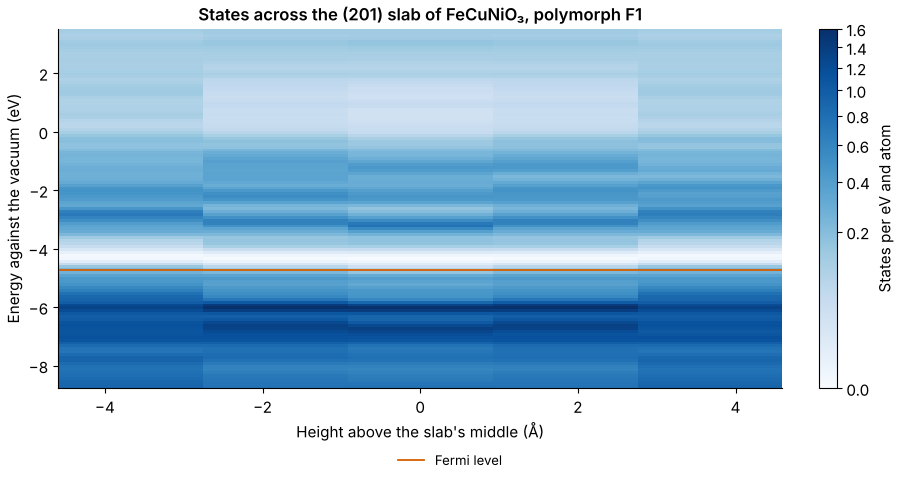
The density of states in slices across the (201) slab in r²SCAN+rVV10+U, counting only what lies within the atoms' spheres, with each atom shared between its two nearest slices. It comes from a 4×2×1 mesh with each level broadened by a Gaussian of 0.1 eV, so edges are blurred and a wide band can show false dips. The colour scale is stretched at its low end, so that faint states show.

## Other orderings of this polymorph

### F1-1

It stands for 25% of the weight at 300 K. Unlike those of F1-4, its spins start opposed. For its crystal VASP printed:

```
 average (electrostatic) potential at core
       1-118.5908       2-118.7162       3-118.3723       4-118.8289       5-118.4912
       6-118.4681       7-118.8285       8-118.5905       9-118.3741      10-118.7100
      11-118.4720      12-118.4852      13 -92.9362      14 -92.9394      15 -92.7096
      16 -92.7075      17 -88.1689      18 -87.7938      19 -87.7899      20 -88.1684
      21 -58.1358      22 -58.0858      23 -58.0885      24 -58.1289

 spin component 1
 k-point     2 :       0.1250    0.0000    0.0000
  band No.  band energies     occupation 
    129       5.3410      1.00000
    130       5.7411      1.00000
    131       5.8542      1.00000
    132       6.9337      0.00000
    133       7.2318      0.00000
    134       7.4021      0.00000

 spin component 2
 k-point     1 :       0.0000    0.0000    0.0000
  band No.  band energies     occupation 
    119       5.2416      1.00000
    120       5.6544      1.00000
    121       5.8084      1.00000
    122       6.6992      0.00000
    123       6.9220      0.00000
    124       7.0101      0.00000
```

On this mesh its valence top is 5.854 eV, and its gap is 0.845 eV.

#### The (101) face of F1-1

The slab has 72 atoms in 3 repeats of the crystal, and as cut is 13.9 Å thick. No thicker one was run in DFT.

This is VASP's electrostatic energy of an electron, averaged over planes, on the slab's own zero. Each pair is a height above the slab's middle in Å and the energy in eV.

```
−13.54 5.345; −13.04 5.345; −12.54 5.344; −12.04 5.344; −11.54 5.343; −11.04 5.343; −10.54 5.342; −10.04 5.341; −9.54 5.340; −9.04 5.334; −8.54 5.308; −8.04 5.180; −7.54 4.536; −7.04 1.254; −6.54 −4.243; −6.04 −8.306; −5.54 −7.338; −5.04 −2.695; −4.54 −2.193; −4.04 −6.203; −3.54 −8.433; −3.04 −6.226; −2.54 −2.730; −2.04 −3.205; −1.54 −7.508; −1.04 −7.798; −0.54 −4.169; −0.04 −2.331; 0.46 −3.341; 0.96 −7.624; 1.46 −7.820; 1.96 −3.790; 2.46 −2.704; 2.96 −5.337; 3.46 −8.406; 3.96 −7.020; 4.46 −2.417; 4.96 −2.376; 5.46 −6.600; 5.96 −8.505; 6.46 −5.266; 6.96 0.442; 7.46 4.272; 7.96 5.128; 8.46 5.297; 8.96 5.332; 9.46 5.339; 9.96 5.341; 10.46 5.342; 10.96 5.343; 11.46 5.343; 11.96 5.344; 12.46 5.344; 12.96 5.345; 13.46 5.345
```

The vacuum level, read 1.5 Å from the cell's edge, is 5.344 eV. It changes by 0.000 eV over the next 0.7 Å inward.

VASP printed the potential at each atom's core, and the levels at the k-points of the slab's highest filled one and its lowest empty one:

```
 average (electrostatic) potential at core
       1-123.1706       2-123.1779       3-123.4325       4-123.4257       5-123.5271
       6-123.7083       7-123.5038       8-123.8627       9-123.7951      10-124.1616
      11-123.7738      12-124.0206      13-123.8212      14-123.5717      15-124.0120
      16-123.7592      17-123.6677      18-123.5353      19-123.5369      20-123.6638
      21-123.7563      22-124.0127      23-123.5772      24-123.8142      25-124.0219
      26-123.7771      27-124.1580      28-123.7962      29-123.8747      30-123.5012
      31-123.7110      32-123.5179      33-123.4318      34-123.4311      35-123.1883
      36-123.1564      37 -97.7887      38 -97.8530      39 -97.9707      40 -98.2835
      41 -98.0737      42 -97.8834      43 -97.8829      44 -98.0754      45 -98.2739
      46 -97.9849      47 -97.8567      48 -97.7879      49 -93.4616      50 -93.4074
      51 -92.8006      52 -93.2585      53 -93.3860      54 -92.9766      55 -92.9773
      56 -93.3862      57 -93.2599      58 -92.7993      59 -93.4096      60 -93.4603
      61 -63.0298      62 -63.1460      63 -63.2760      64 -63.4056      65 -63.2784
      66 -63.2578      67 -63.2609      68 -63.2731      69 -63.4165      70 -63.2783
      71 -63.1571      72 -63.0128

 spin component 1
 k-point     5 :       0.5000    0.0000    0.0000
  band No.  band energies     occupation 
    391       0.6021      1.00000
    392       0.7220      1.00000
    393       0.7559      1.00000
    394       1.7852      0.00000
    395       1.8985      0.00000
    396       1.9998      0.00000

 spin component 2
 k-point     1 :       0.0000    0.0000    0.0000
  band No.  band energies     occupation 
    361       0.2673      1.00000
    362       0.4390      1.00000
    363       0.5146      1.00000
    364       1.4144      0.00000
    365       1.5530      0.00000
    366       1.6716      0.00000
```

The potential at each atom's core, in eV, is compared with that at the same site of the crystal. The atoms marked as inner give the shift between the two zeros, and the others show how far the face's influence reaches.

| Atom | Height (Å) | In the slab | In the crystal | Shift | Inner |
| --- | --- | --- | --- | --- | --- |
| O 1 | −6.88 | −123.171 | −118.716 | −4.454 |  |
| Fe 37 | −6.45 | −97.789 | −92.936 | −4.853 |  |
| O 2 | −6.28 | −123.178 | −118.468 | −4.710 |  |
| O 3 | −6.25 | −123.433 | −118.829 | −4.604 |  |
| Cu 61 | −6.16 | −63.030 | −58.136 | −4.894 |  |
| Ni 49 | −5.88 | −93.462 | −88.168 | −5.293 |  |
| Fe 38 | −5.87 | −97.853 | −92.710 | −5.143 |  |
| O 5 | −5.66 | −123.527 | −118.491 | −5.036 |  |
| O 4 | −5.57 | −123.426 | −118.591 | −4.835 |  |
| Cu 62 | −5.54 | −63.146 | −58.086 | −5.060 |  |
| Ni 50 | −5.28 | −93.407 | −87.790 | −5.617 |  |
| O 6 | −4.97 | −123.708 | −118.372 | −5.336 |  |
| O 7 | −4.54 | −123.504 | −118.374 | −5.130 |  |
| Ni 51 | −4.20 | −92.801 | −87.794 | −5.007 |  |
| O 8 | −3.90 | −123.863 | −118.485 | −5.377 |  |
| Cu 63 | −3.87 | −63.276 | −58.089 | −5.188 |  |
| O 9 | −3.84 | −123.795 | −118.591 | −5.204 |  |
| Fe 39 | −3.61 | −97.971 | −92.707 | −5.263 |  |
| Ni 52 | −3.57 | −93.258 | −88.169 | −5.090 |  |
| O 10 | −3.21 | −124.162 | −118.829 | −5.333 |  |
| Cu 64 | −3.20 | −63.406 | −58.129 | −5.277 |  |
| O 11 | −3.19 | −123.774 | −118.472 | −5.302 |  |
| Fe 40 | −2.99 | −98.284 | −92.939 | −5.344 |  |
| O 12 | −2.54 | −124.021 | −118.710 | −5.311 | yes |
| O 13 | −2.22 | −123.821 | −118.716 | −5.105 | yes |
| Fe 41 | −1.80 | −98.074 | −92.936 | −5.138 | yes |
| O 14 | −1.57 | −123.572 | −118.468 | −5.104 | yes |
| O 15 | −1.55 | −124.012 | −118.829 | −5.183 | yes |
| Cu 65 | −1.53 | −63.278 | −58.136 | −5.143 | yes |
| Fe 42 | −1.19 | −97.883 | −92.710 | −5.174 | yes |
| Ni 53 | −1.17 | −93.386 | −88.168 | −5.218 | yes |
| O 16 | −0.88 | −123.759 | −118.591 | −5.169 | yes |
| Cu 66 | −0.87 | −63.258 | −58.086 | −5.172 | yes |
| O 17 | −0.81 | −123.668 | −118.491 | −5.176 | yes |
| Ni 54 | −0.55 | −92.977 | −87.790 | −5.187 | yes |
| O 18 | −0.13 | −123.535 | −118.372 | −5.163 | yes |
| O 19 | 0.13 | −123.537 | −118.374 | −5.163 | yes |
| Ni 55 | 0.55 | −92.977 | −87.794 | −5.183 | yes |
| O 20 | 0.81 | −123.664 | −118.485 | −5.179 | yes |
| Cu 67 | 0.87 | −63.261 | −58.089 | −5.172 | yes |
| O 21 | 0.88 | −123.756 | −118.591 | −5.165 | yes |
| Ni 56 | 1.17 | −93.386 | −88.169 | −5.217 | yes |
| Fe 43 | 1.19 | −97.883 | −92.707 | −5.175 | yes |
| Cu 68 | 1.53 | −63.273 | −58.129 | −5.144 | yes |
| O 22 | 1.55 | −124.013 | −118.829 | −5.184 | yes |
| O 23 | 1.57 | −123.577 | −118.472 | −5.105 | yes |
| Fe 44 | 1.80 | −98.075 | −92.939 | −5.136 | yes |
| O 24 | 2.22 | −123.814 | −118.710 | −5.104 | yes |
| O 25 | 2.54 | −124.022 | −118.716 | −5.306 | yes |
| Fe 45 | 2.99 | −98.274 | −92.936 | −5.338 |  |
| O 26 | 3.19 | −123.777 | −118.468 | −5.309 |  |
| Cu 69 | 3.20 | −63.416 | −58.136 | −5.281 |  |
| O 27 | 3.21 | −124.158 | −118.829 | −5.329 |  |
| Ni 57 | 3.57 | −93.260 | −88.168 | −5.091 |  |
| Fe 46 | 3.61 | −97.985 | −92.710 | −5.275 |  |
| O 28 | 3.84 | −123.796 | −118.591 | −5.206 |  |
| Cu 70 | 3.87 | −63.278 | −58.086 | −5.193 |  |
| O 29 | 3.91 | −123.875 | −118.491 | −5.383 |  |
| Ni 58 | 4.20 | −92.799 | −87.790 | −5.009 |  |
| O 30 | 4.53 | −123.501 | −118.372 | −5.129 |  |
| O 31 | 4.97 | −123.711 | −118.374 | −5.337 |  |
| Ni 59 | 5.28 | −93.410 | −87.794 | −5.616 |  |
| Cu 71 | 5.54 | −63.157 | −58.089 | −5.069 |  |
| O 33 | 5.58 | −123.432 | −118.591 | −4.841 |  |
| O 32 | 5.66 | −123.518 | −118.485 | −5.033 |  |
| Fe 47 | 5.87 | −97.857 | −92.707 | −5.149 |  |
| Ni 60 | 5.88 | −93.460 | −88.169 | −5.291 |  |
| Cu 72 | 6.16 | −63.013 | −58.129 | −4.884 |  |
| O 34 | 6.25 | −123.431 | −118.829 | −4.602 |  |
| O 35 | 6.28 | −123.188 | −118.472 | −4.716 |  |
| Fe 48 | 6.44 | −97.788 | −92.939 | −4.848 |  |
| O 36 | 6.88 | −123.156 | −118.710 | −4.446 |  |

The 26 inner atoms' mean shift is −5.172 eV, with a scatter of 0.050.

So the crystal's valence top lies at 5.854 + (−5.172) = 0.682 eV on the slab's zero. The ionisation energy is 5.344 − (0.682) = 4.662 eV. The electron affinity is that less the gap, 4.662 − 0.845 = 3.817 eV.

At each point of the relaxation the driver returned the mean vacuum level and the held cores' mean potential, in eV.

| Point | Vacuum | Cores | Difference |
| --- | --- | --- | --- |
| 1 | 5.357 | −105.786 | 111.143 |
| 2 | 5.344 | −105.788 | 111.132 |

For both energies the error in eV is 0.050 for the inner cores' scatter and 0.011 for the last step of the relaxation, which combine as √(0.050² + 0.011²) = 0.051. The slab's highest filled level lies 0.07 eV above the crystal's valence top. Within the atoms' spheres it is 74% Cu d, 13% O p and 9% Cu s, with 84% on the 36% of the atoms that lie within 2.5 Å of the outermost. The slab's lowest empty level lies 0.11 eV below the crystal's conduction bottom. Within the atoms' spheres it is 88% Fe d, 4% O p and 3% Cu d, with 2% on the 36% of the atoms that lie within 2.5 Å of the outermost.

These are the states per eV and atom near the edges, by slices of height in Å, for the upper half of the slab. Energies are in eV from the crystal's valence top.

| Energy | −1.0 to 1.0 | 1.0 to 2.9 | 2.9 to 4.9 | 4.9 to 6.9 |
| --- | --- | --- | --- | --- |
| −2.33 | 1.575 | 1.146 | 1.401 | 0.941 |
| −2.13 | 1.491 | 0.975 | 1.452 | 0.866 |
| −1.93 | 0.897 | 0.748 | 1.161 | 0.823 |
| −1.73 | 0.790 | 0.792 | 0.936 | 0.678 |
| −1.53 | 0.894 | 0.899 | 0.799 | 0.770 |
| −1.33 | 1.162 | 1.367 | 1.246 | 1.039 |
| −1.13 | 1.133 | 1.098 | 1.150 | 1.260 |
| −0.93 | 0.928 | 0.724 | 0.758 | 1.178 |
| −0.73 | 0.561 | 0.493 | 0.629 | 1.017 |
| −0.53 | 0.306 | 0.277 | 0.329 | 0.506 |
| −0.33 | 0.239 | 0.251 | 0.247 | 0.290 |
| −0.13 | 0.308 | 0.299 | 0.301 | 0.319 |
| 0.07 | 0.067 | 0.068 | 0.085 | 0.123 |
| 0.27 | 0.001 | 0.001 | 0.002 | 0.006 |
| 0.47 | 0.000 | 0.000 | 0.000 | 0.000 |
| 0.67 | 0.003 | 0.020 | 0.018 | 0.001 |
| 0.87 | 0.034 | 0.125 | 0.100 | 0.020 |
| 1.07 | 0.142 | 0.408 | 0.363 | 0.116 |
| 1.27 | 0.218 | 0.678 | 0.443 | 0.221 |
| 1.47 | 0.301 | 0.769 | 0.319 | 0.549 |
| 1.67 | 0.240 | 0.426 | 0.299 | 0.825 |
| 1.87 | 0.391 | 0.445 | 0.429 | 0.955 |
| 2.07 | 0.231 | 0.419 | 0.406 | 0.535 |
| 2.27 | 0.145 | 0.350 | 0.247 | 0.280 |
| 2.47 | 0.383 | 0.587 | 0.307 | 0.368 |
| 2.67 | 0.609 | 0.726 | 0.458 | 0.398 |
| 2.87 | 0.637 | 0.526 | 0.621 | 0.501 |
| 3.07 | 0.757 | 0.384 | 0.461 | 0.365 |
| 3.27 | 0.442 | 0.202 | 0.362 | 0.237 |

## Limits

The faces are clean and in vacuum. Water, adsorbates or another termination add dipoles, which would move these levels. Spin–orbit coupling is left out, and would move an edge that lies on a heavy element. An edge that lies in a shell with a U moves with that U, whose own error isn't in the bar, and multiplets are left out. (201) gives no band edges, since its slab has no gap, so the face's own states set the potential inside it.
